# Powder patterns and thermal motion: MnAsTe4F, polymorph S1

DFT here is VASP in r²SCAN+rVV10.

The nominal charges in MnAsTe4F are Mn +4, As +5, Te -2 and F -1.

The phonons here are calculated in the learned interatomic potential that was used for the structure search.

A powder pattern is how a laboratory would recognise the phase. The lines' places follow from the cell by Bragg's law, λ = 2d sin θ, and their strengths from the structure factor F = Σ f·exp(−2π² g·U·g)·exp(2πi g·r), summed over the atoms. Here g is the reciprocal vector of length 1/d, r an atom's place, U its tensor of mean square displacements, and f its scattering strength. For X-rays f starts at the atomic number and falls with sin θ/λ, and for neutrons it's a fixed length, which doesn't grow with the atomic number. Both come from standard tables for neutral, natural atoms. The wavelength is set to λ = 1.5406 Å (copper Kα₁) throughout.

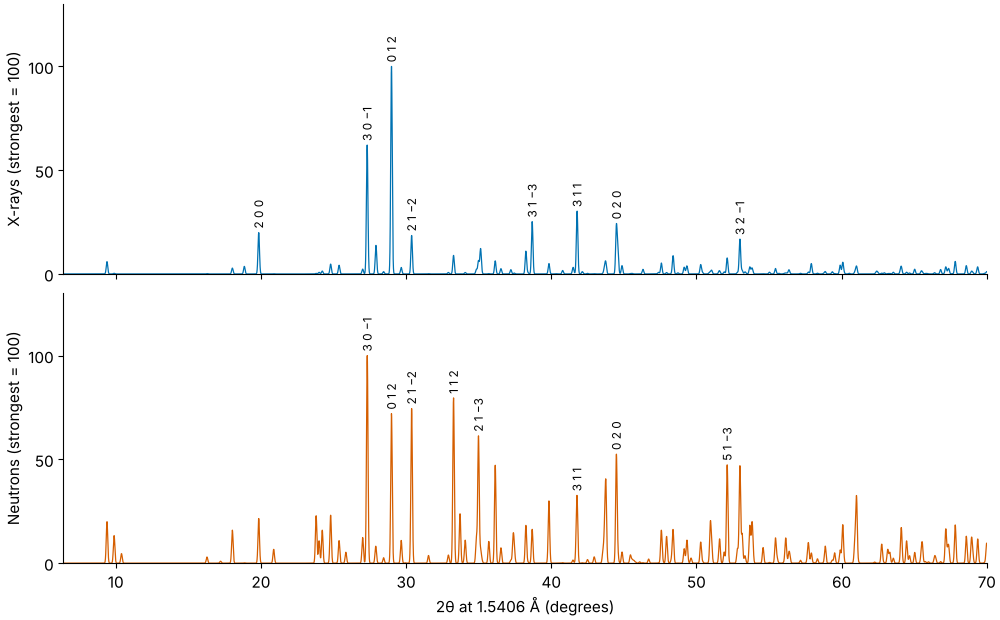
The calculated powder pattern of S1, for X-rays (top) and neutrons (bottom). Lines are given a full width of 0.12°, and some strong peaks are labelled, in the conventional cell of S1, by the reflection that adds the most at their top.

## Polymorph S1

DFT's static cell, in P2_1/m, has a = 9.809, b = 4.053 and c = 10.329 Å, with α = 90.0°, β = 114.9° and γ = 90.0°. The thermal strain comes from the learned potential's phonons in twelve strained cells. To first order it is the elastic compliance times Σ E·γ/V, where E is a mode's energy with its zero-point part, γ its Grüneisen tensor and V the volume. At 300 K that gives 0.40%, 0.41% and 0.31% along a, b and c. The cell then has a = 9.849, b = 4.070 and c = 10.361 Å, with α = 90.0°, β = 114.8° and γ = 90.0°, which is 1.2% larger in volume. The fractional coordinates are left as DFT's.

### Thermal motion

An atom of mass m has U = Σ E·e·e*/(m·ω²), averaged over the mesh's wave vectors and summed over the branches, where E is a mode's energy with its zero-point part and e the atom's part of its eigenvector. These come from the learned potential's harmonic phonons, on a mesh of 18×8×8. A finite mesh misses a little of the longest waves' motion. At 300 K the distinct sites have the following, in Å², with B = 8π²U for the mean.

| Element and Wyckoff letter | x | y | z | Least U | Middle | Greatest | Mean U | B |
| --- | --- | --- | --- | --- | --- | --- | --- | --- |
| F e | 0.9682 | 0.2500 | 0.4209 | 0.0104 | 0.0163 | 0.0310 | 0.0192 | 1.52 |
| Mn e | 0.9579 | 0.7500 | 0.3531 | 0.0113 | 0.0176 | 0.0199 | 0.0163 | 1.29 |
| As e | 0.5797 | 0.2500 | 0.1133 | 0.0121 | 0.0134 | 0.0198 | 0.0151 | 1.19 |
| Te e | 0.1617 | 0.7500 | 0.9130 | 0.0136 | 0.0140 | 0.0213 | 0.0163 | 1.29 |
| Te e | 0.7450 | 0.2500 | 0.6250 | 0.0138 | 0.0141 | 0.0208 | 0.0163 | 1.28 |
| Te e | 0.6409 | 0.7500 | 0.3035 | 0.0118 | 0.0151 | 0.0161 | 0.0143 | 1.13 |
| Te e | 0.2243 | 0.2500 | 0.1593 | 0.0131 | 0.0133 | 0.0231 | 0.0165 | 1.30 |

| T (K) | Mean U of F | Mean U of Mn | Mean U of As | Mean U of Te |
| --- | --- | --- | --- | --- |
| 0 | 0.0047 | 0.0026 | 0.0021 | 0.0018 |
| 100 | 0.0079 | 0.0060 | 0.0055 | 0.0056 |
| 200 | 0.0133 | 0.0111 | 0.0102 | 0.0107 |
| 300 | 0.0192 | 0.0163 | 0.0151 | 0.0158 |
| 400 | 0.0252 | 0.0216 | 0.0200 | 0.0211 |
| 600 | 0.0374 | 0.0322 | 0.0299 | 0.0315 |
| 900 | 0.0558 | 0.0482 | 0.0448 | 0.0473 |

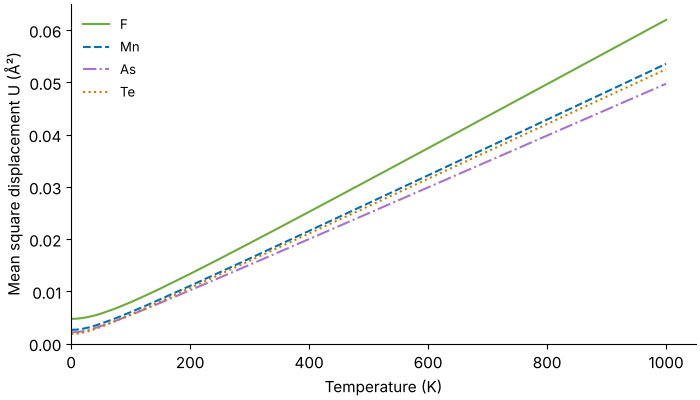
The harmonic mean square displacement along one direction in S1, averaged over directions and over each element's atoms. What remains at 0 K is zero-point motion.

### The strongest X-ray line, worked through

For 0 1 2, d = 3.0772 Å, so 2θ = 28.99° and sin θ/λ = 0.1625 per Å. Each element's sum is over its atoms in the calculated cell of 14, and holds their phases and thermal factors.

| Element | f (electrons) | Sum, real part | Imaginary part |
| --- | --- | --- | --- |
| F | 7.35 | −1.631 | 0.000 |
| Mn | 20.31 | 1.869 | 0.000 |
| As | 27.76 | 1.925 | 0.000 |
| Te | 44.02 | 6.625 | 0.000 |

Adding f times each sum gives |F| = 371.0 electrons. The line's strength is |F|² times the number of equivalent reflections, 4, times the Lorentz and polarisation factor (1 + cos²2θ)/(sin²θ·cos θ) = 29.1. Neutrons have the same form without the factor 1 + cos²2θ.

### Lines

From 2θ = 3.1° to 70°, 148 distinct reflections reach 1% of the strongest for X-rays or for neutrons. Reflections that overlap are listed apart.

| h k l | d (Å) | 2θ (°) | Equivalents | X-ray F (electrons) | X-ray strength (strongest = 100) | Neutron F (fm) | Neutron strength (strongest = 100) |
| --- | --- | --- | --- | --- | --- | --- | --- |
| 0 0 1 | 9.4041 | 9.40 | 2 | 40.2 | 5.9 | 8.6 | 23.6 |
| 1 0 0 | 8.9387 | 9.89 | 2 | 9.6 | 0.3 | 7.4 | 15.6 |
| 1 0 −1 | 8.5020 | 10.40 | 2 | 2.7 | 0.0 | 4.6 | 5.4 |
| 1 0 1 | 5.4383 | 16.29 | 2 | 12.1 | 0.2 | 5.7 | 3.5 |
| 1 0 −2 | 5.1456 | 17.22 | 2 | 2.4 | 0.0 | 3.4 | 1.1 |
| 2 0 −1 | 4.9152 | 18.03 | 2 | 53.6 | 2.8 | 14.7 | 18.7 |
| 0 0 2 | 4.7020 | 18.86 | 2 | 63.9 | 3.6 | 1.5 | 0.2 |
| 2 0 0 | 4.4693 | 19.85 | 2 | 157.2 | 19.9 | 18.7 | 25.3 |
| 2 0 −2 | 4.2510 | 20.88 | 2 | 11.5 | 0.1 | 10.9 | 7.8 |
| 0 1 1 | 3.7351 | 23.80 | 4 | 15.2 | 0.3 | 16.3 | 26.9 |
| 1 1 0 | 3.7040 | 24.01 | 4 | 26.9 | 0.8 | 11.3 | 12.7 |
| 1 1 −1 | 3.6709 | 24.23 | 4 | 36.3 | 1.4 | 13.8 | 18.7 |
| 1 0 2 | 3.5869 | 24.80 | 2 | 97.0 | 4.8 | 24.1 | 27.2 |
| 2 0 1 | 3.5061 | 25.38 | 2 | 93.2 | 4.2 | 16.9 | 12.8 |
| 1 0 −3 | 3.4438 | 25.85 | 2 | 1.7 | 0.0 | 11.9 | 6.2 |
| 2 0 −3 | 3.2987 | 27.01 | 2 | 74.4 | 2.3 | 19.1 | 14.5 |
| 3 0 −1 | 3.2620 | 27.32 | 2 | 385.8 | 61.4 | 50.6 | 100.0 |
| 1 1 1 | 3.2584 | 27.35 | 4 | 32.2 | 0.9 | 16.3 | 20.6 |
| 3 0 −2 | 3.1954 | 27.90 | 2 | 69.6 | 1.9 | 12.7 | 6.0 |
| 1 1 −2 | 3.1921 | 27.93 | 4 | 124.1 | 12.1 | 7.3 | 4.0 |
| 0 0 3 | 3.1347 | 28.45 | 2 | 50.1 | 0.9 | 8.7 | 2.7 |
| 0 1 2 | 3.0772 | 28.99 | 4 | 371.0 | 100.0 | 34.9 | 84.8 |
| 2 1 0 | 3.0092 | 29.66 | 4 | 67.3 | 3.1 | 13.9 | 12.9 |
| 2 1 −2 | 2.9398 | 30.38 | 4 | 167.8 | 18.5 | 37.1 | 87.7 |
| 3 0 −3 | 2.8340 | 31.54 | 2 | 20.4 | 0.1 | 12.1 | 4.4 |
| 2 0 2 | 2.7192 | 32.91 | 2 | 50.6 | 0.7 | 12.9 | 4.6 |
| 1 1 2 | 2.6910 | 33.27 | 4 | 128.6 | 8.9 | 41.7 | 93.8 |
| 2 1 1 | 2.6563 | 33.71 | 4 | 11.7 | 0.1 | 23.1 | 28.0 |
| 1 0 3 | 2.6329 | 34.02 | 2 | 10.6 | 0.0 | 7.5 | 1.5 |
| 1 1 −3 | 2.6289 | 34.08 | 4 | 36.5 | 0.7 | 15.4 | 12.2 |
| 2 0 −4 | 2.5728 | 34.84 | 2 | 94.6 | 2.2 | 23.5 | 13.7 |
| 2 1 −3 | 2.5627 | 34.99 | 4 | 113.4 | 6.2 | 38.3 | 71.8 |
| 1 0 −4 | 2.5525 | 35.13 | 2 | 218.5 | 11.5 | 16.7 | 6.8 |
| 3 0 1 | 2.5489 | 35.18 | 2 | 68.0 | 1.1 | 7.1 | 1.2 |
| 3 1 −2 | 2.5133 | 35.70 | 4 | 19.0 | 0.2 | 16.1 | 12.3 |
| 0 1 3 | 2.4834 | 36.14 | 4 | 118.2 | 6.3 | 34.7 | 55.5 |
| 4 0 −2 | 2.4576 | 36.53 | 2 | 107.5 | 2.5 | 19.6 | 8.7 |
| 4 0 −1 | 2.4140 | 37.22 | 2 | 98.7 | 2.1 | 8.7 | 1.7 |
| 3 1 0 | 2.4041 | 37.37 | 4 | 6.2 | 0.0 | 18.2 | 14.4 |
| 3 0 −4 | 2.3994 | 37.45 | 2 | 44.5 | 0.4 | 18.3 | 7.2 |
| 0 0 4 | 2.3510 | 38.25 | 2 | 234.7 | 11.0 | 32.1 | 21.4 |
| 3 1 −3 | 2.3257 | 38.68 | 4 | 254.7 | 25.2 | 21.7 | 19.2 |
| 2 1 2 | 2.2610 | 39.84 | 4 | 117.4 | 5.0 | 30.2 | 35.3 |
| 1 1 3 | 2.2107 | 40.78 | 4 | 69.3 | 1.7 | 2.6 | 0.2 |
| 2 1 −4 | 2.1747 | 41.49 | 4 | 71.0 | 1.7 | 7.0 | 1.8 |
| 2 0 3 | 2.1731 | 41.52 | 2 | 99.9 | 1.7 | 0.2 | 0.0 |
| 1 1 −4 | 2.1624 | 41.74 | 4 | 62.2 | 1.3 | 18.4 | 12.0 |
| 3 1 1 | 2.1602 | 41.78 | 4 | 299.6 | 29.4 | 28.7 | 29.4 |
| 3 0 2 | 2.1427 | 42.14 | 2 | 82.8 | 1.1 | 3.3 | 0.2 |
| 4 0 −4 | 2.1255 | 42.50 | 2 | 41.9 | 0.3 | 10.8 | 2.0 |
| 4 1 −2 | 2.1038 | 42.96 | 4 | 18.3 | 0.1 | 10.3 | 3.6 |
| 4 1 −1 | 2.0762 | 43.56 | 4 | 25.0 | 0.2 | 13.0 | 5.6 |
| 2 0 −5 | 2.0723 | 43.64 | 2 | 92.7 | 1.3 | 20.8 | 7.1 |
| 1 0 4 | 2.0699 | 43.69 | 2 | 137.4 | 2.8 | 28.6 | 13.5 |
| 3 1 −4 | 2.0669 | 43.76 | 4 | 124.9 | 4.6 | 35.2 | 40.5 |
| 0 1 4 | 2.0358 | 44.47 | 4 | 79.1 | 1.8 | 12.2 | 4.7 |
| 0 2 0 | 2.0349 | 44.49 | 2 | 383.3 | 20.9 | 59.7 | 56.8 |
| 4 1 −3 | 2.0306 | 44.59 | 4 | 197.9 | 11.1 | 11.8 | 4.4 |
| 3 0 −5 | 2.0183 | 44.87 | 2 | 159.9 | 3.6 | 20.0 | 6.3 |
| 4 0 1 | 1.9940 | 45.45 | 2 | 36.7 | 0.2 | 17.3 | 4.6 |
| 0 2 1 | 1.9889 | 45.57 | 4 | 30.7 | 0.3 | 8.0 | 2.0 |
| 1 2 0 | 1.9842 | 45.69 | 4 | 3.4 | 0.0 | 7.0 | 1.5 |
| 4 1 0 | 1.9588 | 46.31 | 4 | 92.5 | 2.2 | 2.8 | 0.2 |
| 5 0 −3 | 1.9432 | 46.71 | 2 | 12.3 | 0.0 | 12.6 | 2.3 |
| 5 0 −1 | 1.9095 | 47.58 | 2 | 207.6 | 5.3 | 36.1 | 18.5 |
| 3 1 2 | 1.8960 | 47.94 | 4 | 52.3 | 0.7 | 23.2 | 15.1 |
| 4 1 −4 | 1.8840 | 48.27 | 4 | 13.6 | 0.0 | 7.4 | 1.5 |
| 0 0 5 | 1.8808 | 48.35 | 2 | 93.9 | 1.0 | 13.5 | 2.5 |
| 2 2 −1 | 1.8802 | 48.37 | 4 | 43.1 | 0.4 | 13.8 | 5.3 |
| 4 0 −5 | 1.8792 | 48.40 | 2 | 255.3 | 7.6 | 29.7 | 12.2 |
| 2 2 0 | 1.8520 | 49.16 | 4 | 119.5 | 3.2 | 17.4 | 8.2 |
| 2 1 −5 | 1.8467 | 49.31 | 4 | 77.7 | 1.4 | 10.7 | 3.1 |
| 1 1 4 | 1.8450 | 49.35 | 4 | 113.3 | 2.9 | 19.8 | 10.4 |
| 2 2 −2 | 1.8355 | 49.63 | 4 | 7.1 | 0.0 | 10.4 | 2.9 |
| 3 0 3 | 1.8128 | 50.29 | 2 | 203.9 | 4.5 | 30.4 | 11.9 |
| 4 1 1 | 1.7906 | 50.96 | 4 | 57.0 | 0.7 | 29.4 | 21.9 |
| 5 0 0 | 1.7877 | 51.05 | 2 | 126.7 | 1.7 | 25.7 | 8.3 |
| 5 1 −2 | 1.7716 | 51.54 | 4 | 59.4 | 0.7 | 8.4 | 1.7 |
| 1 2 2 | 1.7699 | 51.60 | 4 | 73.6 | 1.1 | 22.6 | 12.7 |
| 2 2 1 | 1.7600 | 51.91 | 4 | 70.7 | 1.0 | 16.0 | 6.3 |
| 5 1 −3 | 1.7536 | 52.12 | 4 | 189.1 | 7.1 | 46.6 | 53.0 |
| 1 2 −3 | 1.7519 | 52.17 | 4 | 0.8 | 0.0 | 11.3 | 3.1 |
| 2 2 −3 | 1.7319 | 52.82 | 4 | 57.1 | 0.6 | 18.0 | 7.7 |
| 5 1 −1 | 1.7287 | 52.92 | 4 | 53.0 | 0.5 | 11.5 | 3.1 |
| 3 2 −1 | 1.7265 | 52.99 | 4 | 294.4 | 16.6 | 47.7 | 53.9 |
| 2 0 −6 | 1.7219 | 53.15 | 2 | 134.5 | 1.7 | 37.1 | 16.2 |
| 3 2 −2 | 1.7164 | 53.33 | 4 | 56.1 | 0.6 | 11.9 | 3.3 |
| 3 0 −6 | 1.7152 | 53.37 | 2 | 72.5 | 0.5 | 9.9 | 1.1 |
| 0 2 3 | 1.7068 | 53.66 | 4 | 38.0 | 0.3 | 8.2 | 1.6 |
| 4 1 −5 | 1.7061 | 53.68 | 4 | 125.7 | 2.9 | 29.0 | 19.5 |
| 1 0 5 | 1.7021 | 53.81 | 2 | 161.1 | 2.4 | 38.5 | 17.1 |
| 5 0 −5 | 1.7004 | 53.87 | 2 | 97.9 | 0.9 | 29.8 | 10.2 |
| 5 1 −4 | 1.6798 | 54.59 | 4 | 21.3 | 0.1 | 19.7 | 8.8 |
| 3 1 3 | 1.6559 | 55.44 | 4 | 123.4 | 2.6 | 25.2 | 14.0 |
| 3 2 −3 | 1.6529 | 55.55 | 4 | 16.8 | 0.0 | 11.4 | 2.9 |
| 6 0 −3 | 1.6384 | 56.09 | 2 | 65.5 | 0.4 | 10.6 | 1.2 |
| 5 1 0 | 1.6368 | 56.15 | 4 | 25.3 | 0.1 | 24.5 | 13.0 |
| 5 0 1 | 1.6349 | 56.22 | 2 | 66.5 | 0.4 | 12.9 | 1.8 |
| 6 0 −2 | 1.6310 | 56.37 | 2 | 151.3 | 1.9 | 21.6 | 5.0 |
| 2 2 2 | 1.6292 | 56.43 | 4 | 40.5 | 0.3 | 12.2 | 3.2 |
| 1 2 3 | 1.6101 | 57.16 | 4 | 9.9 | 0.0 | 7.1 | 1.1 |
| 6 0 −4 | 1.5977 | 57.65 | 2 | 6.7 | 0.0 | 17.0 | 3.0 |
| 2 2 −4 | 1.5960 | 57.71 | 4 | 76.4 | 0.9 | 22.2 | 10.2 |
| 1 2 −4 | 1.5912 | 57.91 | 4 | 171.8 | 4.6 | 15.6 | 5.0 |
| 3 1 −6 | 1.5806 | 58.33 | 4 | 47.1 | 0.3 | 11.0 | 2.5 |
| 4 2 −2 | 1.5674 | 58.87 | 4 | 84.0 | 1.1 | 18.6 | 6.9 |
| 0 0 6 | 1.5673 | 58.87 | 2 | 16.0 | 0.0 | 15.9 | 2.6 |
| 4 2 −1 | 1.5559 | 59.35 | 4 | 76.2 | 0.9 | 8.2 | 1.3 |
| 3 2 −4 | 1.5519 | 59.52 | 4 | 36.2 | 0.2 | 17.2 | 5.8 |
| 1 1 −6 | 1.5430 | 59.90 | 4 | 170.9 | 4.2 | 19.2 | 7.2 |
| 4 0 3 | 1.5396 | 60.04 | 2 | 106.8 | 0.8 | 23.5 | 5.4 |
| 0 2 4 | 1.5386 | 60.09 | 4 | 186.2 | 5.0 | 30.1 | 17.6 |
| 2 0 5 | 1.5203 | 60.88 | 2 | 12.5 | 0.0 | 13.8 | 1.8 |
| 6 1 −3 | 1.5199 | 60.90 | 4 | 64.0 | 0.6 | 19.0 | 6.9 |
| 6 0 −5 | 1.5187 | 60.96 | 2 | 116.3 | 0.9 | 28.0 | 7.5 |
| 5 1 1 | 1.5170 | 61.03 | 4 | 156.9 | 3.4 | 42.8 | 34.9 |
| 6 1 −4 | 1.4872 | 62.39 | 4 | 90.6 | 1.1 | 0.0 | 0.0 |
| 3 0 −7 | 1.4793 | 62.76 | 2 | 74.8 | 0.4 | 34.1 | 10.6 |
| 6 1 −1 | 1.4707 | 63.17 | 4 | 20.5 | 0.1 | 18.6 | 6.3 |
| 4 2 −4 | 1.4699 | 63.21 | 4 | 33.6 | 0.1 | 10.3 | 1.9 |
| 2 0 −7 | 1.4676 | 63.32 | 2 | 63.2 | 0.3 | 25.7 | 5.9 |
| 0 1 6 | 1.4626 | 63.56 | 4 | 80.5 | 0.8 | 12.5 | 2.8 |
| 2 2 −5 | 1.4519 | 64.08 | 4 | 76.6 | 0.7 | 19.5 | 6.7 |
| 4 0 −7 | 1.4515 | 64.10 | 2 | 136.3 | 1.2 | 14.2 | 1.8 |
| 1 2 4 | 1.4511 | 64.12 | 4 | 113.4 | 1.6 | 26.9 | 12.8 |
| 1 0 6 | 1.4441 | 64.47 | 2 | 116.0 | 0.8 | 37.8 | 12.5 |
| 4 1 3 | 1.4400 | 64.68 | 4 | 61.6 | 0.5 | 15.5 | 4.2 |
| 3 2 −5 | 1.4330 | 65.03 | 4 | 128.5 | 2.0 | 18.7 | 6.1 |
| 4 2 1 | 1.4242 | 65.48 | 4 | 29.7 | 0.1 | 16.3 | 4.5 |
| 2 1 5 | 1.4242 | 65.49 | 4 | 96.1 | 1.1 | 4.1 | 0.3 |
| 6 1 −5 | 1.4228 | 65.56 | 4 | 75.9 | 0.7 | 24.2 | 10.0 |
| 7 0 −3 | 1.4068 | 66.40 | 2 | 102.0 | 0.6 | 19.7 | 3.3 |
| 5 2 −3 | 1.4054 | 66.48 | 4 | 9.6 | 0.0 | 12.0 | 2.4 |
| 6 1 0 | 1.3990 | 66.82 | 4 | 136.7 | 2.1 | 7.3 | 0.9 |
| 5 2 −1 | 1.3925 | 67.17 | 4 | 172.2 | 3.3 | 33.9 | 19.1 |
| 3 1 −7 | 1.3903 | 67.29 | 4 | 68.8 | 0.5 | 9.8 | 1.6 |
| 5 0 −7 | 1.3903 | 67.29 | 2 | 44.2 | 0.1 | 21.9 | 4.0 |
| 5 1 2 | 1.3889 | 67.37 | 4 | 123.8 | 1.7 | 18.5 | 5.6 |
| 7 0 −2 | 1.3885 | 67.39 | 2 | 120.7 | 0.8 | 20.0 | 3.3 |
| 0 2 5 | 1.3812 | 67.79 | 4 | 78.6 | 0.7 | 12.7 | 2.6 |
| 4 2 −5 | 1.3806 | 67.83 | 4 | 208.7 | 4.8 | 27.9 | 12.7 |
| 2 1 −7 | 1.3806 | 67.83 | 4 | 77.9 | 0.7 | 20.4 | 6.8 |
| 4 1 −7 | 1.3672 | 68.59 | 4 | 192.5 | 4.0 | 30.3 | 14.8 |
| 1 1 6 | 1.3610 | 68.94 | 4 | 103.1 | 1.1 | 28.3 | 12.8 |
| 4 0 4 | 1.3596 | 69.02 | 2 | 110.6 | 0.7 | 26.5 | 5.6 |
| 3 2 3 | 1.3536 | 69.37 | 4 | 166.9 | 2.9 | 28.6 | 13.0 |
| 0 0 7 | 1.3434 | 69.97 | 2 | 10.2 | 0.0 | 17.3 | 2.3 |
| 5 2 0 | 1.3431 | 70.00 | 4 | 104.0 | 1.1 | 24.2 | 9.2 |

## Limits

As a test, six supercells were drawn from the harmonic phonons' own distribution of displacements, with zero-point motion. This is the rms force that the harmonic constants miss in them, as a share of the whole, at the first of 100, 300 and 600 K where it passes 40%. A large share need not shift an element's mean frequency much.

| T (K) | All atoms of S1 | F | Mn | As | Te |
| --- | --- | --- | --- | --- | --- |
| 600 | 44% | 52% | 53% | 34% | 39% |

Texture, absorption, anomalous scattering and diffuse scattering are left out. The neutron pattern is the nuclei's alone, with no magnetic lines. In S1 44% of the rms force at 600 K isn't harmonic, so its values at that temperature and above are rough. No separate long-range electric term is added to the phonons, so the splitting of longitudinal from transverse optical modes is missing at Γ and rough near it. Fluorescence from Mn would raise the background at this wavelength (copper Kα₁).
